# Polymorphs under pressure: BeXe5Cl12, polymorph S42

DFT here is VASP in r²SCAN+rVV10.

The nominal charges in BeXe5Cl12 are Be +2, Xe +2 and Cl -1.

## The polymorphs of BeXe5Cl12 under pressure

Pressure favours the denser polymorph, since its free energy rises at a rate equal to its volume. All are counted from S42, which has the lowest free energy at 300 K among those calculated in DFT, though it need not have the lowest static energy. To first order, one that lies ΔF above it and differs in volume by ΔV overtakes it at P = −ΔF/ΔV, where one GPa times one Å³ is 6.2415 meV. The static energy ΔE gives a second estimate, without vibrations or the orderings' entropy.

No new runs are needed for this. A static energy is that of the polymorph's lowest state, as it was relaxed for the ranking in r²SCAN+rVV10, with no spin–orbit coupling, and a volume is the mean over its states by their shares at 300 K. The free energies are those of the polymorphs' ranking, which adds the learned potential's harmonic vibrations and the orderings' entropy to DFT's energies. A relaxation settles a volume only roughly, so a ΔV within a chosen 0.5%, here 0.178 Å³/atom, is taken to leave the crossing unresolved.

| polymorph | volume (Å³/atom) | ΔV (Å³/atom) | ΔF at 300 K (meV/atom) | static ΔE (meV/atom) | crossing at 300 K (GPa) | static crossing (GPa) |
| --- | --- | --- | --- | --- | --- | --- |
| S42 | 35.622 | 0.000 | 0.00 | 0.00 | — | — |
| S14 | 35.708 | +0.086 | +0.75 | +0.13 | unresolved | unresolved |
| S2 | 35.432 | -0.190 | +0.87 | -2.38 | 0.73 | already lower |
| S17 | 35.543 | -0.079 | +1.29 | -0.44 | unresolved | unresolved |
| S7 | 35.649 | +0.027 | +1.59 | -1.23 | unresolved | unresolved |
| S61 | 35.953 | +0.331 | +1.83 | +2.04 | none | none |
| S5 | 35.779 | +0.157 | +1.95 | -0.82 | unresolved | unresolved |
| S4 | 35.362 | -0.260 | +2.10 | -1.51 | above 1.2 | already lower |
| F1 | 35.397 | -0.225 | +2.23 | -1.74 | above 1.2 | already lower |
| S6 | 35.627 | +0.005 | +3.01 | -0.56 | unresolved | unresolved |
| S8 | 35.424 | -0.198 | +3.95 | +1.06 | above 1.2 | 0.86 |
| S199 | 36.194 | +0.572 | +4.45 | +5.45 | none | none |
| S305 | 36.798 | +1.176 | +4.95 | +6.31 | none | none |
| S322 | 36.434 | +0.812 | +5.59 | +6.95 | none | none |
| S459 | 34.901 | -0.721 | +19.49 | +11.63 | above 1.2 | above 1.2 |

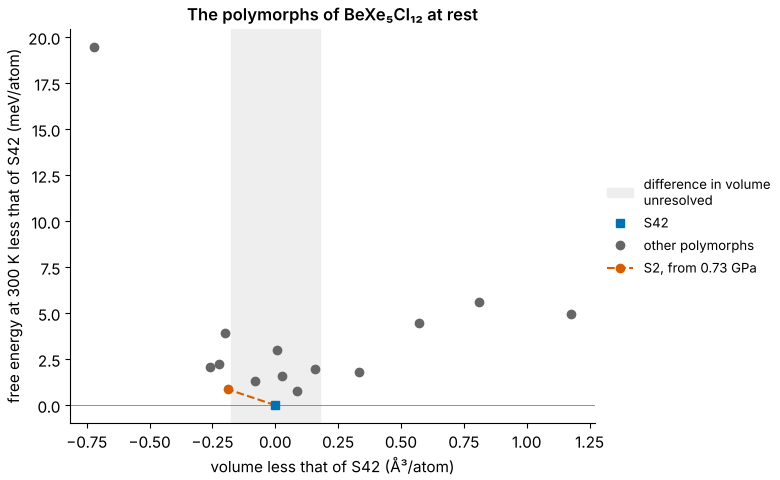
Each polymorph's free energy at 300 K against its static volume, both counted from those of S42. Pressure favours the points to the left. A dashed line leads to each polymorph that takes over, and its steepness is proportional to the pressure at which it does.

First order neglects that two polymorphs may compress differently, so it holds only at a pressure that is small beside the bulk modulus. That of S42 is 6.1 GPa, and the order is followed to a fifth of it, 1.2 GPa. At 300 K, S2 takes over from S42 at 0.87/(0.190 × 6.2415) = 0.73 GPa. Moving their difference in volume by 0.178 either way makes that 0.38 to above 1.2 GPa, and each meV per atom of error in their free energies moves it by 0.84 GPa. Allowing for a volume that is up to 0.178 Å³/atom smaller than calculated, S17, S4 and F1 might overtake S2 below 1.2 GPa.

warning: A takeover at over about a twelfth of the bulk modulus can be far off in first order, or not happen at all. The less dense polymorph is often the softer, so the difference in volume shrinks under pressure, which no range here covers.

### How far to trust it

The thermal terms are the learned potential's and harmonic, which is poor for a polymorph with soft modes, and nothing here measures their error. The volumes are static ones at rest, so thermal expansion is left out. Only polymorphs that were calculated in DFT are compared, so a denser one that is high at rest would be missed, and so would decomposition into other compounds.
